# Raman spectrum: MnSnN6O18, polymorph S1

The nominal charges in MnSnN6O18 are Mn +4, Sn +2, N +5 and O -2.

## The Raman tensors

A vibration scatters light if it changes the polarisability. The modes are from r²SCAN+rVV10 with a Hubbard U of 3.92 eV on Mn. Each allowed mode was frozen in, by 0.03 Å for the atom that moves most and in both senses, and ε∞ was calculated for both in HSE06, in our DFT code, on a mesh of 3×2×2 k-points. The slope of the polarisability is V/4π times that of ε∞, and was averaged over the symmetry. This took the place of third-order perturbation theory, which was used only without spin.

The log of the vibrations tells of the spins and the U.

Our DFT code returned these values of ε∞, as xx, yy, zz, yz, xz and xy, with the normal coordinate Q in Å √amu:

| cm⁻¹ | Symmetry | Q | At +Q | At −Q |
| --- | --- | --- | --- | --- |
| 69.5 | E | 0.2950 | 2.969129 2.968401 2.123874 0.002485 -0.001863 0.001172 | 2.968401 2.969130 2.123874 -0.002471 0.001830 -0.001181 |
| 69.5 | E | 0.2608 | 2.969767 2.967687 2.123834 -0.001638 -0.002178 -0.000318 | 2.967687 2.969767 2.123834 0.001627 0.002203 0.000326 |
| 76.4 | A | 0.4141 | 2.970980 2.970980 2.123026 0.000000 0.000000 0.000000 | 2.966908 2.966908 2.124990 0.000000 0.000000 0.000000 |
| 77.7 | E | 0.3252 | 2.968561 2.968911 2.123877 0.003710 0.000950 -0.000143 | 2.968906 2.968565 2.123876 -0.003666 -0.000959 0.000179 |
| 77.7 | E | 0.3494 | 2.968933 2.968582 2.123905 -0.001052 0.003967 -0.000207 | 2.968588 2.968928 2.123905 0.001000 -0.003957 0.000165 |
| 88.8 | A | 0.5625 | 2.968622 2.968622 2.124382 0.000000 0.000000 0.000000 | 2.969294 2.969294 2.123778 0.000000 0.000000 0.000000 |
| 107.2 | A | 0.4201 | 2.969406 2.969406 2.124530 0.000000 0.000000 0.000000 | 2.969180 2.969180 2.123645 0.000000 0.000000 0.000000 |
| 109.7 | E | 0.2936 | 2.966867 2.970686 2.123768 -0.001210 -0.000115 -0.001590 | 2.970687 2.966867 2.123768 0.001223 0.000131 0.001575 |
| 109.7 | E | 0.2830 | 2.967238 2.970289 2.123762 -0.000125 0.001165 0.001847 | 2.970289 2.967239 2.123762 0.000113 -0.001180 -0.001834 |
| 118.9 | E | 0.2641 | 2.968782 2.968828 2.123938 0.000521 -0.000238 0.000665 | 2.968872 2.968738 2.123939 -0.000506 0.000227 -0.000689 |
| 118.9 | E | 0.2524 | 2.969413 2.968159 2.123917 -0.000229 -0.000486 0.000054 | 2.968119 2.969453 2.123917 0.000215 0.000496 -0.000032 |
| 120.1 | A | 0.3919 | 2.968295 2.968295 2.123699 0.000000 0.000000 0.000000 | 2.969721 2.969721 2.124420 0.000000 0.000000 0.000000 |
| 132.8 | A | 0.4046 | 2.973275 2.973275 2.124232 0.000000 0.000000 0.000000 | 2.965484 2.965484 2.123936 0.000000 0.000000 0.000000 |
| 135.1 | E | 0.3823 | 2.967864 2.969930 2.123861 0.000326 -0.003106 -0.001841 | 2.969872 2.967924 2.123861 -0.000294 0.003031 0.001825 |
| 135.1 | E | 0.3408 | 2.967223 2.970445 2.123826 -0.002748 -0.000246 0.000901 | 2.970494 2.967178 2.123826 0.002722 0.000305 -0.000889 |
| 153.6 | A | 0.4285 | 2.973679 2.973679 2.122430 0.000000 0.000000 0.000000 | 2.964594 2.964594 2.125820 0.000000 0.000000 0.000000 |
| 159.4 | E | 0.2682 | 2.971466 2.966256 2.123850 -0.002246 0.000250 -0.001586 | 2.966249 2.971474 2.123849 0.002263 -0.000272 0.001599 |
| 159.4 | E | 0.2884 | 2.967195 2.970611 2.123874 0.000271 0.002437 -0.002813 | 2.970621 2.967187 2.123875 -0.000291 -0.002411 0.002797 |
| 165.3 | A | 0.4051 | 2.973029 2.973029 2.122590 0.000000 0.000000 0.000000 | 2.965092 2.965092 2.125377 0.000000 0.000000 0.000000 |
| 173.2 | E | 0.3070 | 2.970083 2.967697 2.124046 0.002778 0.002971 0.000830 | 2.967587 2.970206 2.124053 -0.002860 -0.003179 -0.000785 |
| 173.2 | E | 0.3139 | 2.968145 2.969674 2.124067 -0.003101 0.002991 0.001256 | 2.969791 2.968018 2.124064 0.003187 -0.002774 -0.001303 |
| 194.9 | E | 0.2727 | 2.970221 2.967565 2.123976 0.002861 -0.001544 -0.002935 | 2.967559 2.970223 2.123974 -0.002855 0.001511 0.002931 |
| 194.9 | E | 0.2686 | 2.965996 2.971769 2.123965 -0.001507 -0.002799 -0.001308 | 2.971774 2.965993 2.123967 0.001501 0.002831 0.001312 |
| 205.8 | A | 0.3508 | 2.976639 2.976639 2.125128 0.000000 0.000000 0.000000 | 2.961857 2.961857 2.123240 0.000000 0.000000 0.000000 |
| 208.1 | E | 0.2409 | 2.969384 2.968319 2.123940 0.005762 -0.000435 -0.002623 | 2.968234 2.969475 2.123944 -0.005823 0.000481 0.002528 |
| 208.1 | E | 0.2752 | 2.971932 2.965933 2.124018 0.000563 0.006590 0.000721 | 2.966048 2.971818 2.124020 -0.000485 -0.006651 -0.000597 |
| 223.9 | A | 0.3226 | 2.973566 2.973566 2.124314 0.000000 0.000000 0.000000 | 2.965129 2.965129 2.123940 0.000000 0.000000 0.000000 |
| 227.4 | E | 0.2528 | 2.967761 2.969883 2.123855 -0.007253 0.001915 0.000122 | 2.969890 2.967762 2.123857 0.007234 -0.001885 -0.000168 |
| 227.4 | E | 0.2505 | 2.968676 2.968967 2.123854 -0.001874 -0.007192 -0.001030 | 2.968960 2.968675 2.123853 0.001892 0.007162 0.001076 |
| 261.0 | A | 0.3343 | 2.970513 2.970513 2.126654 0.000000 0.000000 0.000000 | 2.967383 2.967383 2.120963 0.000000 0.000000 0.000000 |
| 278.8 | E | 0.3292 | 2.969767 2.968167 2.123906 0.002572 -0.003870 0.002762 | 2.968130 2.969797 2.123906 -0.002415 0.003735 -0.002752 |
| 278.8 | E | 0.3020 | 2.966397 2.971425 2.123875 0.003423 0.002343 0.000745 | 2.971444 2.966359 2.123869 -0.003555 -0.002230 -0.000754 |
| 283.4 | A | 0.3090 | 2.973661 2.973661 2.128092 0.000000 0.000000 0.000000 | 2.964957 2.964957 2.120116 0.000000 0.000000 0.000000 |
| 339.3 | E | 0.2901 | 2.971060 2.966722 2.123938 0.000222 -0.005809 0.003335 | 2.966726 2.971052 2.123938 -0.000069 0.005856 -0.003353 |
| 339.3 | E | 0.2846 | 2.972159 2.965602 2.123930 -0.005797 -0.000165 -0.002117 | 2.965594 2.972161 2.123928 0.005649 0.000120 0.002134 |
| 364.5 | A | 0.3680 | 2.943379 2.943379 2.107327 0.000000 0.000000 0.000000 | 2.996653 2.996653 2.142835 0.000000 0.000000 0.000000 |
| 372.3 | A | 0.4251 | 2.966978 2.966978 2.123991 0.000000 0.000000 0.000000 | 2.971511 2.971511 2.124265 0.000000 0.000000 0.000000 |
| 384.0 | E | 0.3394 | 2.969929 2.968298 2.124123 0.000359 0.001189 0.000085 | 2.968352 2.969870 2.124120 -0.000126 -0.001240 -0.000290 |
| 384.0 | E | 0.2950 | 2.968800 2.969169 2.124016 -0.001143 0.000230 0.000762 | 2.969128 2.968844 2.124017 0.000967 -0.000192 -0.000607 |
| 698.0 | A | 0.4500 | 2.955702 2.955702 2.117055 0.000000 0.000000 0.000000 | 2.986604 2.986604 2.132957 0.000000 0.000000 0.000000 |
| 704.5 | E | 0.2775 | 2.972346 2.966944 2.124242 -0.001624 -0.000069 -0.005643 | 2.966681 2.972606 2.124243 0.001709 0.000492 0.005743 |
| 704.5 | E | 0.2770 | 2.964088 2.975195 2.124241 -0.000323 0.001453 -0.002878 | 2.975456 2.963826 2.124240 0.000237 -0.001875 0.002777 |
| 705.1 | A | 0.4046 | 2.976161 2.976161 2.126708 0.000000 0.000000 0.000000 | 2.966003 2.966003 2.122969 0.000000 0.000000 0.000000 |
| 710.0 | E | 0.2495 | 2.971914 2.966872 2.124097 -0.000235 -0.000313 -0.004329 | 2.966790 2.971990 2.124094 0.000358 0.000453 0.004249 |
| 710.0 | E | 0.2682 | 2.974171 2.964857 2.124157 0.000340 -0.000399 0.002799 | 2.964952 2.974085 2.124161 -0.000482 0.000238 -0.002707 |
| 726.8 | E | 0.2454 | 2.961475 2.977765 2.124088 -0.000851 0.002304 0.001986 | 2.977780 2.961448 2.124092 0.000472 -0.002504 -0.001567 |
| 726.8 | E | 0.2736 | 2.971844 2.967914 2.124192 0.002918 0.000862 0.008836 | 2.967863 2.971847 2.124183 -0.002447 -0.000614 -0.009357 |
| 726.9 | A | 0.3349 | 2.981315 2.981315 2.130650 0.000000 0.000000 0.000000 | 2.960890 2.960890 2.118665 0.000000 0.000000 0.000000 |
| 740.7 | A | 0.3524 | 2.986878 2.986878 2.132653 0.000000 0.000000 0.000000 | 2.955404 2.955404 2.116658 0.000000 0.000000 0.000000 |
| 742.2 | E | 0.2517 | 2.972328 2.966876 2.124090 0.000717 0.001137 0.003706 | 2.967245 2.971925 2.124087 -0.000487 -0.000693 -0.003719 |
| 742.2 | E | 0.2730 | 2.973571 2.965967 2.124160 0.000857 -0.000915 -0.002738 | 2.965515 2.974027 2.124157 -0.001128 0.000394 0.002753 |
| 797.1 | A | 0.2482 | 2.964260 2.964260 2.121273 0.000000 0.000000 0.000000 | 2.978280 2.978280 2.129793 0.000000 0.000000 0.000000 |
| 797.6 | A | 0.2463 | 2.975176 2.975176 2.128710 0.000000 0.000000 0.000000 | 2.967024 2.967024 2.122326 0.000000 0.000000 0.000000 |
| 799.2 | E | 0.2096 | 2.968479 2.972451 2.125009 -0.002534 0.001199 -0.002502 | 2.972236 2.968673 2.125004 0.002182 -0.000755 0.001988 |
| 799.2 | E | 0.2204 | 2.968409 2.972906 2.125146 0.001222 0.002235 0.002265 | 2.973133 2.968183 2.125146 -0.000834 -0.002727 -0.001698 |
| 800.1 | E | 0.2094 | 2.970148 2.970685 2.124999 -0.000458 0.001152 0.000372 | 2.970671 2.970156 2.124995 0.001001 -0.001138 0.000086 |
| 800.1 | E | 0.2182 | 2.970725 2.970417 2.125109 0.000899 0.000753 0.000025 | 2.970429 2.970717 2.125110 -0.001488 -0.000767 -0.000523 |
| 965.8 | E | 0.2586 | 2.971093 2.970894 2.124582 0.001912 0.007279 -0.005795 | 2.971060 2.970968 2.124575 -0.002578 -0.007675 0.006125 |
| 965.8 | E | 0.2493 | 2.976486 2.965129 2.124517 -0.006894 0.002347 -0.000127 | 2.965049 2.976668 2.124514 0.007517 -0.001979 -0.000175 |
| 974.7 | A | 0.4195 | 2.964523 2.964523 2.123385 0.000000 0.000000 0.000000 | 2.984411 2.984411 2.128788 0.000000 0.000000 0.000000 |
| 994.5 | E | 0.2526 | 2.967616 2.973087 2.124262 -0.004541 0.002362 0.001040 | 2.972847 2.967884 2.124253 0.004291 -0.002841 -0.001937 |
| 994.5 | E | 0.2339 | 2.971609 2.968642 2.124169 0.002514 0.004292 0.002794 | 2.968821 2.971354 2.124184 -0.002299 -0.003882 -0.002025 |
| 1031.9 | A | 0.3832 | 2.931306 2.931306 2.113581 0.000000 0.000000 0.000000 | 3.017546 3.017546 2.137426 0.000000 0.000000 0.000000 |
| 1241.9 | A | 0.3422 | 2.972735 2.972735 2.126370 0.000000 0.000000 0.000000 | 2.971329 2.971329 2.124993 0.000000 0.000000 0.000000 |
| 1243.3 | E | 0.1834 | 2.967953 2.971706 2.124265 -0.000737 0.004443 -0.004846 | 2.971211 2.968596 2.124287 0.000321 -0.004624 0.004845 |
| 1243.3 | E | 0.2047 | 2.975961 2.964431 2.124424 -0.004802 -0.000469 -0.001765 | 2.965109 2.975219 2.124416 0.005319 0.000695 0.001765 |
| 1262.2 | E | 0.2055 | 2.976938 2.963027 2.124351 -0.001131 -0.004045 -0.000082 | 2.962524 2.977565 2.124373 0.000928 0.003624 0.000376 |
| 1262.2 | E | 0.2074 | 2.970588 2.969551 2.124387 0.003974 -0.000825 0.007157 | 2.970067 2.969956 2.124363 -0.003767 0.001254 -0.007458 |
| 1329.6 | A | 0.3463 | 2.924899 2.924899 2.107526 0.000000 0.000000 0.000000 | 3.029623 3.029623 2.147432 0.000000 0.000000 0.000000 |
| 1591.6 | A | 0.3201 | 2.956012 2.956012 2.121220 0.000000 0.000000 0.000000 | 2.986972 2.986972 2.130781 0.000000 0.000000 0.000000 |
| 1593.3 | E | 0.2228 | 2.963061 2.976511 2.124613 -0.000381 -0.000170 0.000401 | 2.976117 2.963469 2.124622 0.000434 -0.000126 -0.001018 |
| 1593.3 | E | 0.2109 | 2.970530 2.968827 2.124524 -0.000045 0.000517 0.006449 | 2.969157 2.970140 2.124517 -0.000002 -0.000252 -0.005896 |
| 1608.1 | E | 0.2134 | 2.982422 2.957270 2.124519 -0.003754 0.002376 0.003160 | 2.957422 2.982296 2.124531 0.003845 -0.002066 -0.003690 |
| 1608.1 | E | 0.2104 | 2.973101 2.966483 2.124491 0.002146 0.003595 -0.012074 | 2.966396 2.973291 2.124513 -0.002234 -0.003898 0.012590 |
| 1647.1 | A | 0.3151 | 2.988973 2.988973 2.126245 0.000000 0.000000 0.000000 | 2.953748 2.953748 2.124478 0.000000 0.000000 0.000000 |

So the Raman tensors, in Å²/√amu, are as follows, with one for each partner of a degenerate mode.

| cm⁻¹ | Symmetry | xx | yy | zz | yz | xz | xy |
| --- | --- | --- | --- | --- | --- | --- | --- |
| 69.5 | E | 0.029 | -0.029 | 0.000 | 0.199 | -0.148 | 0.094 |
| 69.5 | E | 0.094 | -0.094 | 0.000 | -0.148 | -0.199 | -0.029 |
| 76.4 | A | 0.116 | 0.116 | -0.056 | 0.000 | 0.000 | 0.000 |
| 77.7 | E | -0.013 | 0.013 | 0.000 | 0.269 | 0.070 | -0.012 |
| 77.7 | E | 0.012 | -0.012 | 0.000 | -0.070 | 0.269 | -0.013 |
| 88.8 | A | -0.014 | -0.014 | 0.013 | 0.000 | 0.000 | 0.000 |
| 107.2 | A | 0.006 | 0.006 | 0.025 | 0.000 | 0.000 | 0.000 |
| 109.7 | E | -0.154 | 0.154 | 0.000 | -0.098 | -0.010 | -0.128 |
| 109.7 | E | -0.128 | 0.128 | 0.000 | -0.010 | 0.098 | 0.154 |
| 118.9 | E | -0.004 | 0.004 | 0.000 | 0.046 | -0.021 | 0.061 |
| 118.9 | E | 0.061 | -0.061 | 0.000 | -0.021 | -0.046 | 0.004 |
| 120.1 | A | -0.043 | -0.043 | -0.022 | 0.000 | 0.000 | 0.000 |
| 132.8 | A | 0.228 | 0.228 | 0.009 | 0.000 | 0.000 | 0.000 |
| 135.1 | E | -0.062 | 0.062 | 0.000 | 0.019 | -0.190 | -0.114 |
| 135.1 | E | -0.114 | 0.114 | 0.000 | -0.190 | -0.019 | 0.062 |
| 153.6 | A | 0.251 | 0.251 | -0.094 | 0.000 | 0.000 | 0.000 |
| 159.4 | E | 0.230 | -0.230 | 0.000 | -0.199 | 0.023 | -0.141 |
| 159.4 | E | -0.141 | 0.141 | 0.000 | 0.023 | 0.199 | -0.230 |
| 165.3 | A | 0.232 | 0.232 | -0.081 | 0.000 | 0.000 | 0.000 |
| 173.2 | E | 0.097 | -0.097 | 0.000 | 0.217 | 0.237 | 0.062 |
| 173.2 | E | -0.062 | 0.062 | 0.000 | -0.237 | 0.217 | 0.097 |
| 194.9 | E | 0.115 | -0.115 | 0.000 | 0.248 | -0.133 | -0.255 |
| 194.9 | E | -0.255 | 0.255 | 0.000 | -0.133 | -0.248 | -0.115 |
| 205.8 | A | 0.499 | 0.499 | 0.064 | 0.000 | 0.000 | 0.000 |
| 208.1 | E | 0.057 | -0.057 | 0.000 | 0.570 | -0.045 | -0.253 |
| 208.1 | E | 0.253 | -0.253 | 0.000 | 0.045 | 0.570 | 0.057 |
| 223.9 | A | 0.310 | 0.310 | 0.014 | 0.000 | 0.000 | 0.000 |
| 227.4 | E | -0.100 | 0.100 | 0.000 | -0.679 | 0.178 | 0.014 |
| 227.4 | E | -0.014 | 0.014 | 0.000 | -0.178 | -0.679 | -0.100 |
| 261.0 | A | 0.111 | 0.111 | 0.202 | 0.000 | 0.000 | 0.000 |
| 278.8 | E | 0.059 | -0.059 | 0.000 | 0.179 | -0.274 | 0.198 |
| 278.8 | E | -0.198 | 0.198 | 0.000 | 0.274 | 0.179 | 0.059 |
| 283.4 | A | 0.334 | 0.334 | 0.306 | 0.000 | 0.000 | 0.000 |
| 339.3 | E | 0.177 | -0.177 | 0.000 | 0.012 | -0.476 | 0.273 |
| 339.3 | E | 0.273 | -0.273 | 0.000 | -0.476 | -0.012 | -0.177 |
| 364.5 | A | -1.714 | -1.714 | -1.142 | 0.000 | 0.000 | 0.000 |
| 372.3 | A | -0.126 | -0.126 | -0.008 | 0.000 | 0.000 | 0.000 |
| 384.0 | E | 0.055 | -0.055 | 0.000 | 0.017 | 0.085 | 0.013 |
| 384.0 | E | -0.013 | 0.013 | 0.000 | -0.085 | 0.017 | 0.055 |
| 698.0 | A | -0.813 | -0.813 | -0.418 | 0.000 | 0.000 | 0.000 |
| 704.5 | E | 0.242 | -0.242 | 0.000 | -0.142 | -0.024 | -0.486 |
| 704.5 | E | -0.486 | 0.486 | 0.000 | -0.024 | 0.142 | -0.242 |
| 705.1 | A | 0.297 | 0.297 | 0.109 | 0.000 | 0.000 | 0.000 |
| 710.0 | E | 0.243 | -0.243 | 0.000 | -0.028 | -0.036 | -0.407 |
| 710.0 | E | 0.407 | -0.407 | 0.000 | 0.036 | -0.028 | 0.243 |
| 726.8 | E | -0.787 | 0.787 | 0.000 | -0.064 | 0.232 | 0.171 |
| 726.8 | E | 0.171 | -0.171 | 0.000 | 0.232 | 0.064 | 0.787 |
| 726.9 | A | 0.722 | 0.722 | 0.424 | 0.000 | 0.000 | 0.000 |
| 740.7 | A | 1.058 | 1.058 | 0.537 | 0.000 | 0.000 | 0.000 |
| 742.2 | E | 0.238 | -0.238 | 0.000 | 0.057 | 0.086 | 0.349 |
| 742.2 | E | 0.349 | -0.349 | 0.000 | 0.086 | -0.057 | -0.238 |
| 797.1 | A | -0.669 | -0.669 | -0.407 | 0.000 | 0.000 | 0.000 |
| 797.6 | A | 0.392 | 0.392 | 0.307 | 0.000 | 0.000 | 0.000 |
| 799.2 | E | -0.213 | 0.213 | 0.000 | -0.267 | 0.110 | -0.254 |
| 799.2 | E | -0.254 | 0.254 | 0.000 | 0.110 | 0.267 | 0.213 |
| 800.1 | E | -0.030 | 0.030 | 0.000 | -0.082 | 0.130 | 0.016 |
| 800.1 | E | 0.016 | -0.016 | 0.000 | 0.130 | 0.082 | 0.030 |
| 965.8 | E | 0.002 | -0.002 | 0.000 | 0.206 | 0.685 | -0.546 |
| 965.8 | E | 0.546 | -0.546 | 0.000 | -0.685 | 0.206 | 0.002 |
| 974.7 | A | -0.561 | -0.561 | -0.153 | 0.000 | 0.000 | 0.000 |
| 994.5 | E | -0.244 | 0.244 | 0.000 | -0.414 | 0.244 | 0.139 |
| 994.5 | E | 0.139 | -0.139 | 0.000 | 0.244 | 0.414 | 0.244 |
| 1031.9 | A | -2.665 | -2.665 | -0.737 | 0.000 | 0.000 | 0.000 |
| 1241.9 | A | 0.049 | 0.049 | 0.048 | 0.000 | 0.000 | 0.000 |
| 1243.3 | E | -0.205 | 0.205 | 0.000 | -0.068 | 0.586 | -0.626 |
| 1243.3 | E | 0.626 | -0.626 | 0.000 | -0.586 | -0.068 | -0.205 |
| 1262.2 | E | 0.834 | -0.834 | 0.000 | -0.119 | -0.442 | -0.026 |
| 1262.2 | E | 0.026 | -0.026 | 0.000 | 0.442 | -0.119 | 0.834 |
| 1329.6 | A | -3.581 | -3.581 | -1.364 | 0.000 | 0.000 | 0.000 |
| 1591.6 | A | -1.145 | -1.145 | -0.354 | 0.000 | 0.000 | 0.000 |
| 1593.3 | E | -0.693 | 0.693 | 0.000 | -0.043 | -0.002 | 0.075 |
| 1593.3 | E | 0.075 | -0.075 | 0.000 | -0.002 | 0.043 | 0.693 |
| 1608.1 | E | 1.388 | -1.388 | 0.000 | -0.422 | 0.246 | 0.380 |
| 1608.1 | E | 0.380 | -0.380 | 0.000 | 0.246 | 0.422 | -1.388 |
| 1647.1 | A | 1.324 | 1.324 | 0.066 | 0.000 | 0.000 | 0.000 |

## The lines of a powder

A powder sees only a tensor's mean a and its anisotropy γ, summed in squares over any partners. The activity, here for each primitive cell, is 45a² + 7γ², and the depolarisation ratio is 3γ²/(45a² + 4γ²), which is 0.75 unless the mode keeps the whole symmetry. For the strongest line, at 365 cm⁻¹ (A), a² = 2.3212 and γ² = 0.3268 Å⁴/amu, so 45a² + 7γ² = 106.74. A line's area is the activity times (ν₀ − ν)⁴ (n + 1)/ν, where ν₀ is the laser's 18,797 cm⁻¹ and n is the mode's occupation, here 0.211 at 300 K. These modes include polar ones. Light that is sent straight back makes a wave along its own path, whose field mixes those modes and moves some of their scattering to other frequencies. So the waves were found for 300 directions, and each one's scattering was shared among the modes that it is made of, with a weight of 1/(1 + (Δ/15 cm⁻¹)⁴) for its distance Δ from each. That usually lowers a polar line's activity, and mixing can raise it. The depolarisation ratios are those of the plain tensors. For this line the activity that is seen becomes 106.79. As the share of the light that is sent straight back, this line's is 80.3 × 10⁻⁹ per cm and steradian.

| cm⁻¹ | Symmetry | a² | γ² | Activity (Å⁴/amu) | Activity seen | Depolarisation | Area (strongest = 100) | Kinetic energy and motion |
| --- | --- | --- | --- | --- | --- | --- | --- | --- |
| 69.5 | E | 0 | 0.428 | 3.00 | 2.97 | 0.75 | 45.2 | O 83%; shifts NO₃ groups |
| 76.4 | A | 0.0035 | 0.0298 | 0.365 | 0.525 | 0.32 | 6.7 | O 66%, Mn 25% |
| 77.7 | E | 0 | 0.464 | 3.24 | 3.12 | 0.75 | 38.7 | O 80%; shifts NO₃ groups |
| 88.8 | A | 0 | 0.0007 | 0.0063 | 0.0079 | 0.53 | 0.1 | O 49%, Sn 29% |
| 107.2 | A | 0.0002 | 0.0003 | 0.0095 | 0.0093 | 0.12 | 0.1 | O 85%; turns NO₃ groups |
| 109.7 | E | 0 | 0.298 | 2.09 | 2.08 | 0.75 | 13.8 | O 74% |
| 118.9 | E | 0 | 0.0375 | 0.263 | 0.258 | 0.75 | 1.5 | O 87%; turns NO₃ groups |
| 120.1 | A | 0.0013 | 0.0005 | 0.0615 | 0.0841 | 0.02 | 0.5 | O 82% |
| 132.8 | A | 0.0240 | 0.0481 | 1.42 | 1.44 | 0.11 | 6.8 | O 83% |
| 135.1 | E | 0 | 0.320 | 2.24 | 2.39 | 0.75 | 11.0 | O 69%, Mn 21% |
| 153.6 | A | 0.0185 | 0.119 | 1.67 | 1.58 | 0.27 | 5.8 | O 80%; shifts NO₃ groups |
| 159.4 | E | 0 | 0.678 | 4.75 | 4.75 | 0.75 | 16.4 | O 73%, Sn 16% |
| 165.3 | A | 0.0163 | 0.0982 | 1.42 | 1.48 | 0.26 | 4.8 | O 77%, N 18%; shifts NO₃ groups |
| 173.2 | E | 0 | 0.700 | 4.90 | 4.97 | 0.75 | 14.9 | O 71%, Mn 19% |
| 194.9 | E | 0 | 0.944 | 6.61 | 8.84 | 0.75 | 21.8 | O 77% |
| 205.8 | A | 0.125 | 0.189 | 6.96 | 6.97 | 0.09 | 15.8 | O 86%; turns NO₃ groups |
| 208.1 | E | 0 | 2.36 | 16.5 | 13.4 | 0.75 | 29.8 | O 85%; turns NO₃ groups |
| 223.9 | A | 0.0445 | 0.0876 | 2.62 | 2.61 | 0.11 | 5.1 | O 93%; turns NO₃ groups |
| 227.4 | E | 0 | 3.01 | 21.1 | 19.8 | 0.75 | 38.0 | O 85% |
| 261.0 | A | 0.0199 | 0.0082 | 0.954 | 1.41 | 0.03 | 2.2 | O 65%, Mn 24%; stretches Mn–O |
| 278.8 | E | 0 | 0.899 | 6.29 | 4.94 | 0.75 | 6.9 | O 66%, Mn 23%; stretches Mn–O |
| 283.4 | A | 0.105 | 0.0008 | 4.74 | 3.64 | 0.00 | 5.0 | O 83%; shifts NO₃ groups, stretching Mn–O |
| 339.3 | E | 0 | 2.00 | 14.0 | 13.2 | 0.75 | 13.7 | O 91%; turns NO₃ groups, stretching Sn–O |
| 364.5 | A | 2.32 | 0.327 | 107 | 107 | 0.01 | 100.0 | O 91%; turns NO₃ groups, stretching Sn–O |
| 372.3 | A | 0.0075 | 0.0141 | 0.437 | 0.372 | 0.11 | 0.3 | O 72%, Sn 22%; turns NO₃ groups, stretching Sn–O |
| 384.0 | E | 0 | 0.0639 | 0.447 | 0.393 | 0.75 | 0.3 | O 73%, Sn 20%; stretches Sn–O |
| 698.0 | A | 0.464 | 0.156 | 22.0 | 22.0 | 0.02 | 8.6 | O 90%; bends NO₃ groups |
| 704.5 | E | 0 | 1.89 | 13.2 | 13.3 | 0.75 | 5.1 | O 89%; bends NO₃ groups |
| 705.1 | A | 0.0551 | 0.0353 | 2.73 | 2.94 | 0.04 | 1.1 | O 88%; bends NO₃ groups |
| 710.0 | E | 0 | 1.36 | 9.53 | 9.46 | 0.75 | 3.6 | O 90%; bends NO₃ groups |
| 726.8 | E | 0 | 4.24 | 29.7 | 30.5 | 0.75 | 11.3 | O 90%; bends NO₃ groups |
| 726.9 | A | 0.388 | 0.0891 | 18.1 | 18.1 | 0.02 | 6.7 | O 90%; bends NO₃ groups |
| 740.7 | A | 0.782 | 0.271 | 37.1 | 36.0 | 0.02 | 13.0 | O 91%; bends NO₃ groups |
| 742.2 | E | 0 | 1.14 | 7.96 | 7.92 | 0.75 | 2.9 | O 92%; bends NO₃ groups |
| 797.1 | A | 0.338 | 0.0689 | 15.7 | 17.6 | 0.01 | 5.8 | N 67%, O 33%; bends NO₃ groups |
| 797.6 | A | 0.132 | 0.0072 | 6.00 | 4.47 | 0.00 | 1.5 | N 68%, O 32%; bends NO₃ groups |
| 799.2 | E | 0 | 1.16 | 8.11 | 7.66 | 0.75 | 2.5 | N 67%, O 33%; bends NO₃ groups |
| 800.1 | E | 0 | 0.148 | 1.04 | 1.16 | 0.75 | 0.4 | N 66%, O 33%; bends NO₃ groups |
| 965.8 | E | 0 | 4.85 | 34.0 | 28.4 | 0.75 | 7.3 | O 68%, N 32%; stretches N–O |
| 974.7 | A | 0.181 | 0.167 | 9.30 | 11.3 | 0.06 | 2.9 | O 70%, N 30%; stretches N–O |
| 994.5 | E | 0 | 1.86 | 13.0 | 12.8 | 0.75 | 3.2 | O 76%, N 24%; stretches N–O |
| 1031.9 | A | 4.09 | 3.72 | 210 | 206 | 0.06 | 49.0 | O 86%; stretches N–O |
| 1241.9 | A | 0.0023 | 0 | 0.105 | 2.62 | 0.00 | 0.5 | N 52%, O 48%; stretches N–O out of phase |
| 1243.3 | E | 0 | 4.69 | 32.8 | 22.4 | 0.75 | 4.2 | N 57%, O 43%; stretches N–O out of phase |
| 1262.2 | E | 0 | 5.44 | 38.1 | 26.7 | 0.75 | 4.9 | O 52%, N 48%; stretches N–O out of phase |
| 1329.6 | A | 8.08 | 4.91 | 398 | 398 | 0.04 | 68.1 | N 59%, O 41%; stretches N–O out of phase |
| 1591.6 | A | 0.777 | 0.627 | 39.4 | 39.2 | 0.05 | 5.3 | N 65%, O 35%; stretches N–O out of phase |
| 1593.3 | E | 0 | 2.93 | 20.5 | 26.3 | 0.75 | 3.5 | N 65%, O 35%; stretches N–O out of phase |
| 1608.1 | E | 0 | 13.9 | 97.0 | 83.8 | 0.75 | 11.1 | N 66%, O 34%; stretches N–O out of phase |
| 1647.1 | A | 0.818 | 1.58 | 47.9 | 47.7 | 0.11 | 6.1 | N 67%, O 33%; stretches N–O out of phase |

The Raman tensors are static ones, which hold for a laser well below the crystal's electronic transitions. On its k-mesh, r²SCAN+rVV10+U gives a gap of 2.94 eV and a smallest direct gap of 2.99 eV. The HSE06 run for the field gives a gap of 3.83 eV on its own mesh. The laser's 2.33 eV is 0.61 eV below the smallest calculated gap, where the approach to resonance can already strengthen some lines more than others.

These gaps are only a guide to where absorption starts, since semilocal functionals tend to make gaps too small, a k-mesh can miss the band edges, and excitons are left out. The modes' frequencies and symmetries don't depend on the laser, but the strengths are those of scattering far from resonance, and a spectrum measured with this laser may have different ones.

A band gap doesn't give the energies of any transitions within the d shell of Mn, which can lie below it. One near the laser's energy could change the lines' strengths.

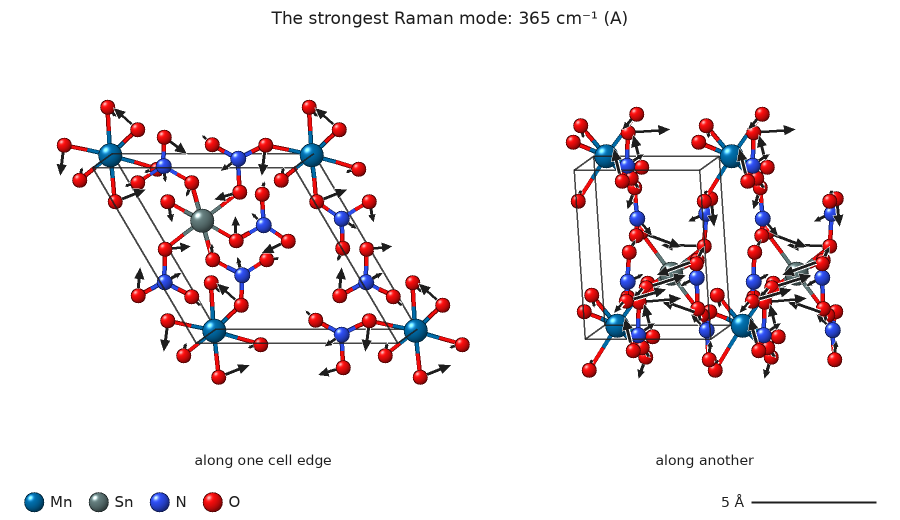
The strongest Raman mode of polymorph S1 of MnSnN6O18, at 365 cm⁻¹ (A). Its kinetic energy and motion: O 91%; turns NO₃ groups, stretching Sn–O. The arrows give the atoms' displacements, much enlarged and seen along two edges of the cell. Those under 15% of the largest are left out.

With each line a Lorentzian of 6 cm⁻¹, an assumed width, the spectrum's peaks are as follows, in % of the tallest.

| cm⁻¹ | Height |
| --- | --- |
| 70 | 51.0 |
| 78 | 50.1 |
| 110 | 15.2 |
| 118 | 4.6 |
| 134 | 16.8 |
| 159 | 20.1 |
| 173 | 17.5 |
| 195 | 25.4 |
| 208 | 43.1 |
| 227 | 41.6 |
| 261 | 3.2 |
| 279 | 9.0 |
| 340 | 15.2 |
| 364 | 100.0 |
| 698 | 10.1 |
| 704 | 9.0 |
| 709 | 6.5 |
| 727 | 18.9 |
| 741 | 16.2 |
| 798 | 9.3 |
| 966 | 7.8 |
| 974 | 3.9 |
| 994 | 3.6 |
| 1032 | 48.8 |
| 1243 | 4.8 |
| 1262 | 5.1 |
| 1330 | 67.9 |
| 1592 | 8.5 |
| 1608 | 11.4 |
| 1647 | 6.2 |

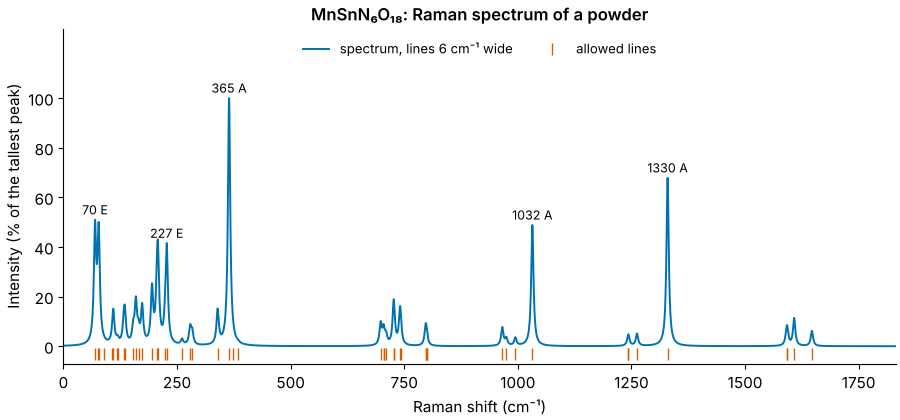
The Stokes Raman spectrum of a powder of polymorph S1 of MnSnN6O18, for a laser at 532 nm and 300 K, with resonance left out, with an assumed width of 6 cm⁻¹. The ticks mark every real line that symmetry allows.

## Error bars

Strong modes were repeated from a mesh of 4×3×3, which returned:

| cm⁻¹ | Symmetry | Q | At +Q | At −Q |
| --- | --- | --- | --- | --- |
| 1329.6 | A | 0.3463 | 2.928391 2.928391 2.107680 0.000000 0.000000 0.000000 | 3.034629 3.034629 2.147638 0.000000 0.000000 0.000000 |
| 227.4 | E | 0.2505 | 2.972705 2.972933 2.124025 -0.001881 -0.007201 -0.001031 | 2.972926 2.972705 2.124023 0.001900 0.007171 0.001077 |

For the mode at 1330 cm⁻¹ (A), the tensor above, which is averaged over the symmetry, has a summed square of 27.5 Å⁴/amu. Times (8πQ/V)², with V = 297.61 Å³, that is 0.02353 for the change in ε∞. The repeat gives 0.02417, which differs by 3%, rounded up. For the mode at 227 cm⁻¹ (E), the tensor above, which is averaged over the symmetry, has a summed square of 1.005 Å⁴/amu. Times (8πQ/V)², with V = 297.61 Å³, that is 0.0004495 for the change in ε∞. The repeat gives 0.0004507, which differs by 1%, rounded up. The areas are uncertain by about as much.

The error bars are numerical, and rounded up. They leave out the functional's own error, which is usually the larger, and all effects of temperature.

```
Our DFT code, HSE06 with spin, ε∞ of a frozen mode: 26 atoms (P3 at rest), 3×2×2 k-points, 500 eV, 45 s (median of 150 runs) on one NVIDIA H100 GPU
Our DFT code, HSE06 with spin, ε∞ of a frozen mode, from a finer mesh: 26 atoms (P3 at rest), 4×3×3 k-points, 500 eV, 103 s (median of 4 runs) on one NVIDIA H100 GPU
```

## Limits

The polarisability is the static one. Widths are assumed, and overtones and longitudinal lines are left out.
